# Inelastic neutron scattering: MgTiH2N, polymorph F2

The nominal charges in MgTiH2N are Mg +2, Ti +3, H -1 and N -3.

The phonons here are calculated in the learned interatomic potential that was used for the structure search.

A neutron that creates a phonon loses that phonon's energy, so the scattering at each momentum transfer Q maps the spectrum. For one mode of angular frequency ω and eigenvector e, the strength is |Σ b·exp(−Q·U·Q/2)·(Q·e)/√m|²·(n + 1)·ħ/(2ω). Σ runs over the primitive cell's N atoms, b is the natural element's coherent scattering length in pymatgen's table, U the atom's mean square displacement, m its mass and n the mode's occupation. The dynamical matrix is taken at Q with the atoms' positions in its phases, so e already holds the phase factor through which the atoms interfere. S(Q, E) is the sum of the strengths in an energy bin, averaged over the directions of Q, and divided by N and by the bin's width. Modes under 0.1 THz are left out.

Polymorph F2's values are those of ordering F2-1 (R3m, 40 atoms) alone. It stands for 100% of the weight at 300 K, which is its own and that of any other orderings that weren't calculated and are assigned to it. It is periodic, so disorder among the sites isn't included.

## Polymorph F2

The phonons are the learned potential's, from a supercell of 760 atoms. In each of 40 shells of Q, 0.25 1/Å thick, 100 vectors were drawn at random. The table gives S(Q, E) in thousandths of fm² per meV and atom, averaged over ranges of Q in 1/Å. Empty rows are skipped. Below the optical modes the scattering comes from few of the vectors, and is the least sure. Warming fills the low modes, but its thermal factor also weakens every one-phonon line, so the warm spectrum can lie under the cold one at high energies.

| Energy (meV) | 20 K, Q 0 to 2 | 20 K, Q 2 to 4 | 20 K, Q 4 to 6 | 20 K, Q 6 to 8 | 20 K, Q 8 to 10 | 300 K, Q 2 to 10 |
| --- | --- | --- | --- | --- | --- | --- |
| 0.0 to 2.6 | 0.2 | 0.4 | 0.8 | 0.6 | 40.9 | 135.5 |
| 2.6 to 5.2 | 0.3 | 2.7 | 3.2 | 14.8 | 18.5 | 51.6 |
| 5.2 to 7.8 | 0.6 | 5.7 | 17.1 | 25.6 | 33.3 | 59.8 |
| 7.8 to 10.4 | 2.0 | 12.9 | 34.6 | 56.9 | 69.6 | 79.0 |
| 10.4 to 13.0 | 1.3 | 8.7 | 25.1 | 36.5 | 54.9 | 51.3 |
| 13.0 to 15.5 | 1.0 | 8.8 | 19.2 | 30.2 | 49.8 | 38.3 |
| 15.5 to 18.1 | 0.4 | 6.0 | 11.3 | 22.1 | 29.0 | 26.7 |
| 18.1 to 20.7 | 0.4 | 7.0 | 13.4 | 22.3 | 42.7 | 31.9 |
| 20.7 to 23.3 | 0.4 | 5.9 | 10.7 | 25.6 | 38.5 | 28.2 |
| 23.3 to 25.9 | 0.6 | 7.7 | 18.7 | 34.0 | 49.7 | 37.2 |
| 25.9 to 28.5 | 0.8 | 9.3 | 18.9 | 34.7 | 53.4 | 36.8 |
| 28.5 to 31.1 | 1.1 | 10.1 | 24.9 | 43.6 | 63.4 | 42.8 |
| 31.1 to 33.7 | 1.2 | 9.3 | 27.0 | 42.8 | 65.2 | 42.2 |
| 33.7 to 36.3 | 1.3 | 6.7 | 18.2 | 29.9 | 45.8 | 28.2 |
| 36.3 to 38.9 | 1.0 | 4.4 | 11.7 | 16.7 | 28.6 | 16.5 |
| 38.9 to 41.5 | 0.8 | 2.9 | 8.8 | 12.5 | 21.9 | 11.9 |
| 41.5 to 44.0 | 0.9 | 4.4 | 12.2 | 19.4 | 29.1 | 16.9 |
| 44.0 to 46.6 | 1.1 | 4.4 | 12.1 | 20.3 | 29.7 | 16.2 |
| 46.6 to 49.2 | 0.9 | 3.2 | 9.7 | 15.2 | 25.7 | 12.4 |
| 49.2 to 51.8 | 0.5 | 1.7 | 5.7 | 9.2 | 14.3 | 7.4 |
| 51.8 to 54.4 | 0.2 | 0.5 | 2.0 | 3.0 | 4.4 | 2.5 |
| 54.4 to 57.0 | 0.1 | 5.0 | 13.5 | 27.6 | 40.9 | 22.6 |
| 57.0 to 59.6 | 0.9 | 13.0 | 29.4 | 55.5 | 87.4 | 47.5 |
| 59.6 to 62.2 | 2.4 | 18.2 | 52.3 | 91.7 | 136.2 | 75.2 |
| 62.2 to 64.8 | 1.1 | 8.6 | 23.8 | 41.6 | 64.1 | 34.4 |
| 64.8 to 67.4 | 1.3 | 12.1 | 31.4 | 58.1 | 84.5 | 46.7 |
| 67.4 to 70.0 | 3.6 | 21.0 | 57.7 | 102.8 | 155.5 | 83.2 |
| 70.0 to 72.5 | 5.2 | 28.5 | 70.3 | 133.9 | 202.7 | 106.6 |
| 72.5 to 75.1 | 1.7 | 7.1 | 17.6 | 37.4 | 49.7 | 26.9 |
| 75.1 to 77.7 | 3.6 | 14.1 | 36.4 | 62.3 | 101.8 | 51.5 |
| 77.7 to 80.3 | 0.5 | 2.2 | 3.7 | 6.9 | 13.3 | 6.3 |
| 80.3 to 82.9 | 0.0 | 0.1 | 0.1 | 0.3 | 1.2 | 0.4 |
| 101.0 to 103.6 | 0.0 | 0.6 | 0.6 | 1.4 | 0.9 | 0.7 |
| 103.6 to 106.2 | 0.4 | 11.3 | 18.2 | 28.5 | 25.5 | 17.8 |
| 106.2 to 108.8 | 0.3 | 9.6 | 16.4 | 25.3 | 22.1 | 16.1 |
| 108.8 to 111.4 | 0.3 | 12.2 | 18.0 | 29.5 | 25.0 | 18.8 |
| 111.4 to 114.0 | 0.3 | 10.4 | 17.7 | 22.7 | 22.5 | 16.6 |
| 114.0 to 116.6 | 0.5 | 10.0 | 21.2 | 24.3 | 24.2 | 18.0 |
| 116.6 to 119.2 | 1.2 | 18.9 | 42.1 | 52.6 | 48.7 | 36.0 |
| 119.2 to 121.8 | 0.8 | 8.4 | 15.2 | 21.0 | 19.8 | 14.3 |
| 121.8 to 124.4 | 1.6 | 17.2 | 30.8 | 44.2 | 45.7 | 29.8 |
| 124.4 to 127.0 | 1.6 | 20.5 | 42.1 | 57.3 | 54.1 | 37.2 |
| 127.0 to 129.5 | 0.5 | 10.1 | 18.9 | 26.4 | 25.6 | 17.2 |
| 129.5 to 132.1 | 1.0 | 5.8 | 11.9 | 16.6 | 12.8 | 10.2 |
| 132.1 to 134.7 | 2.4 | 10.0 | 22.6 | 24.8 | 26.8 | 18.8 |
| 134.7 to 137.3 | 2.0 | 6.9 | 13.3 | 18.0 | 18.3 | 12.7 |
| 137.3 to 139.9 | 0.8 | 2.6 | 6.1 | 8.2 | 8.0 | 5.4 |
| 139.9 to 142.5 | 1.0 | 5.2 | 10.9 | 16.1 | 15.1 | 10.0 |
| 142.5 to 145.1 | 1.8 | 10.2 | 19.5 | 23.2 | 26.4 | 16.9 |
| 145.1 to 147.7 | 0.6 | 4.5 | 11.1 | 16.1 | 18.3 | 10.3 |
| 147.7 to 150.3 | 1.0 | 10.3 | 22.4 | 32.4 | 28.3 | 19.6 |
| 150.3 to 152.9 | 3.3 | 12.3 | 28.3 | 35.6 | 34.7 | 23.4 |
| 152.9 to 155.5 | 3.4 | 10.0 | 25.1 | 34.7 | 31.2 | 21.3 |
| 155.5 to 158.0 | 0.3 | 0.6 | 1.8 | 2.5 | 1.9 | 1.4 |
| 160.6 to 163.2 | 0.1 | 0.1 | 0.2 | 0.3 | 0.7 | 0.3 |
| 163.2 to 165.8 | 1.9 | 10.6 | 23.2 | 29.7 | 33.1 | 21.8 |
| 165.8 to 168.4 | 4.1 | 18.9 | 45.4 | 56.9 | 62.5 | 41.7 |
| 168.4 to 171.0 | 1.5 | 4.5 | 12.5 | 14.6 | 16.4 | 10.9 |
| 184.0 to 186.5 | 0.3 | 1.0 | 2.8 | 4.1 | 4.0 | 2.4 |
| 186.5 to 189.1 | 3.5 | 11.9 | 28.7 | 41.4 | 41.7 | 25.8 |
| 189.1 to 191.7 | 0.3 | 1.2 | 2.7 | 3.6 | 5.0 | 2.6 |
| 191.7 to 194.3 | 0.0 | 0.0 | 0.0 | 0.0 | 0.0 | 0.0 |

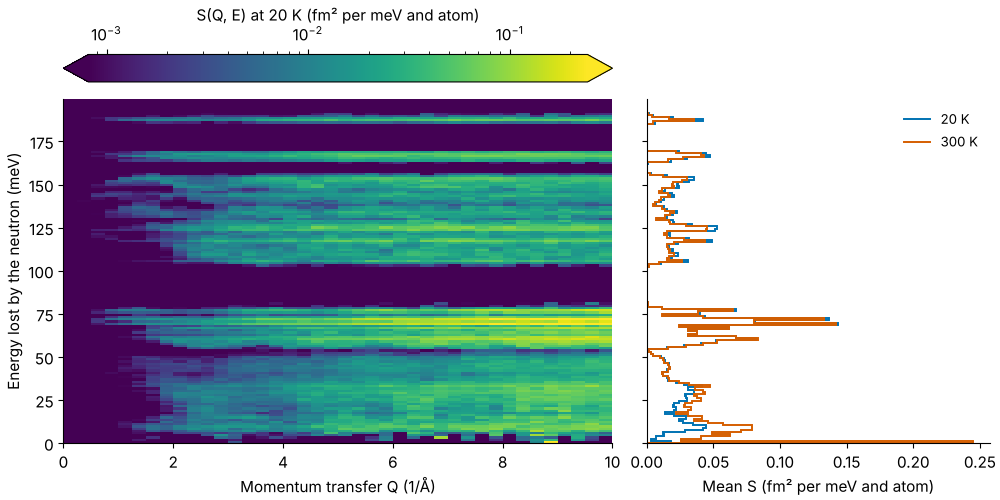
The coherent one-phonon scattering by a powder of F2 at 20 K (left, on a logarithmic scale), and its mean over Q from 2 to 10 1/Å at two temperatures (right). The speckle comes from sampling 100 vectors in each shell of Q.

These are the peaks of the mean spectrum at 20 K. A peak is a bin, 1.30 meV wide, that stands over three combined standard errors above the dip between it and any higher one. The search starts after the first bin that lies wholly above 0.1 THz, and at most the ten highest are listed.

| Energy (meV) | THz | S (fm² per meV and atom) | Standard error of S over ten batches of directions |
| --- | --- | --- | --- |
| 9.7 | 2.35 | 0.0448 | ±0.0020 |
| 60.2 | 14.57 | 0.0822 | ±0.0021 |
| 66.7 | 16.13 | 0.0619 | ±0.0014 |
| 69.3 | 16.76 | 0.1438 | ±0.0026 |
| 71.9 | 17.39 | 0.1364 | ±0.0027 |
| 77.1 | 18.64 | 0.0672 | ±0.0018 |
| 117.2 | 28.35 | 0.0493 | ±0.0019 |
| 125.0 | 30.23 | 0.0527 | ±0.0018 |
| 166.5 | 40.25 | 0.0472 | ±0.0009 |
| 187.2 | 45.26 | 0.0423 | ±0.0009 |

## Limits

As a test, six supercells were drawn from the harmonic phonons' own distribution of displacements, with zero-point motion. This is the rms force that the harmonic constants miss in them, as a share of the whole, at the first of 100, 300 and 600 K where it passes 40%. A large share need not shift an element's mean frequency much.

| T (K) | All atoms of F2 | H | N | Mg | Ti |
| --- | --- | --- | --- | --- | --- |
| 600 | 37% | 41% | 25% | 46% | 35% |

The bars cover the sampling alone. Incoherent scattering, absorption, scattering by several phonons and the modes' widths are left out, as is which Q and E an instrument can reach. With the force constants interpolated between the supercell's own wave vectors, F2 has imaginary modes down to 0.13i THz, which are left out of any sum that meets them. At q = (0, 0, −3/2) in the conventional cell's reciprocal axes, interpolation gives 0.13i THz, and a supercell that holds that wave vector gives 0.38 THz. So that mode is an artefact of the interpolation. For Mg in F2 46% of the rms force isn't harmonic at 600 K, so that element's motion is rough from there. No separate long-range electric term is added to the phonons, so the splitting of longitudinal from transverse optical modes is missing at Γ and rough near it. The potential has no spins, and magnetic scattering is left out. Ordinary hydrogen scatters mostly incoherently, so a measured spectrum would follow its own motion instead.
